# Photoelasticity: Au5I4Cl, polymorph F1

The nominal charges in Au5I4Cl are Au +1, I -1 and Cl -1.

## Ordering F1-219 (P1)

It stands for 35% of the polymorph at 300 K. Its modes are its own, so what follows isn't averaged with other orderings.

The modes are from r²SCAN+rVV10, and the response to a field from r²SCAN, in our DFT code.

A strain changes the refractive indices. The photoelastic tensor p is the slope of the inverse of ε∞ against the strain.

The relaxed cell was strained in each of the six ways, in both senses, with the atoms held at their fractional places. The stress in GPa, positive in tension, and the forces in eV/Å are from r²SCAN+rVV10 on a mesh of 4×4×3 k-points. ε∞ is from r²SCAN on a mesh of 3×3×2. That was only the starting mesh: at a gap of 1.68 eV our DFT code was left to choose the final one, which needn't settle ε∞ itself, and a finer start needn't end on a finer mesh. Shears are engineering strains, and tensors are listed as xx, yy, zz, yz, xz and xy. Our DFT code returned:

```
strain xx +1%
stress 0.4818 0.2523 0.5132 0.0005 0.0009 -0.0256
ε∞ 6.476603 6.562092 5.564131 -0.002058 -0.005046 0.049706
Au1 0.00457 -0.00289 0.00015
Au2 0.02634 -0.00978 -0.00691
Au3 0.00034 0.00016 -0.00293
Au4 0.00060 0.00274 -0.00132
Au5 -0.00395 -0.00166 0.00076
Au6 -0.00292 0.00254 -0.00038
Au7 -0.00202 0.00085 -0.00083
Au8 0.00336 0.00450 0.00104
Au9 -0.02659 0.00915 -0.00536
Au10 -0.02050 0.00791 0.00507
Au11 0.00004 -0.00142 0.00019
Au12 0.00169 0.00181 -0.00076
Au13 0.02425 -0.00724 0.00360
Au14 0.00596 -0.00411 -0.00132
Au15 -0.00369 -0.00314 -0.00102
Au16 -0.00054 -0.00052 -0.00189
Au17 0.00132 0.00227 -0.00212
Au18 -0.00889 0.00340 0.00008
Au19 -0.00018 -0.00410 -0.00005
Au20 0.00091 -0.00057 -0.00011
Cl1 -0.00215 -0.00013 -0.11742
Cl2 0.00377 0.00315 -0.04769
Cl3 0.00139 0.00075 0.12011
Cl4 -0.00546 -0.00421 -0.04888
I1 -0.00903 -0.00550 -0.04123
I2 -0.00205 -0.00100 0.03452
I3 -0.00663 0.00030 0.11906
I4 -0.00510 -0.00299 -0.12493
I5 0.00269 -0.00122 -0.04197
I6 0.00031 0.00280 0.04596
I7 0.00055 0.00194 0.13175
I8 -0.00283 -0.00158 -0.12566
I9 0.00706 0.00714 -0.03569
I10 0.00144 0.00065 0.04864
I11 0.01263 -0.00064 0.12711
I12 0.00111 0.00278 -0.11877
I13 0.00054 -0.00094 0.04561
I14 0.00746 0.00297 -0.11873
I15 0.00084 -0.00052 0.04315
I16 -0.00663 -0.00366 0.11918

strain xx -1%
stress -0.5316 -0.2696 -0.5460 0.0008 0.0010 0.0349
ε∞ 6.821125 6.716570 5.706509 -0.001838 -0.006042 -0.040822
Au1 -0.00463 0.00306 -0.00029
Au2 -0.03029 0.01129 0.00772
Au3 -0.00039 -0.00093 0.00217
Au4 -0.00059 -0.00298 0.00175
Au5 0.00403 0.00124 0.00003
Au6 0.00282 -0.00200 0.00113
Au7 0.00241 -0.00147 -0.00041
Au8 -0.00414 -0.00491 0.00089
Au9 0.03094 -0.01045 0.00657
Au10 0.02371 -0.00909 -0.00552
Au11 0.00004 0.00094 -0.00108
Au12 -0.00157 -0.00182 0.00002
Au13 -0.02754 0.00915 -0.00500
Au14 -0.00789 0.00511 0.00258
Au15 0.00526 0.00459 0.00068
Au16 0.00050 0.00165 0.00107
Au17 -0.00005 -0.00288 0.00318
Au18 0.00966 -0.00426 -0.00016
Au19 -0.00055 0.00421 0.00170
Au20 -0.00074 0.00098 0.00102
Cl1 0.00163 -0.00072 0.11961
Cl2 -0.00487 -0.00489 0.04706
Cl3 -0.00117 -0.00023 -0.12252
Cl4 0.00505 0.00407 0.04736
I1 0.01044 0.00571 0.04423
I2 0.00162 0.00151 -0.03620
I3 0.00607 -0.00040 -0.12262
I4 0.00633 0.00285 0.12965
I5 -0.00305 0.00185 0.04296
I6 0.00026 -0.00276 -0.04604
I7 -0.00057 -0.00236 -0.13709
I8 0.00192 0.00143 0.12946
I9 -0.00775 -0.00760 0.03659
I10 -0.00165 -0.00083 -0.05001
I11 -0.01284 0.00096 -0.13184
I12 -0.00127 -0.00228 0.12162
I13 -0.00001 0.00094 -0.04550
I14 -0.00826 -0.00250 0.12175
I15 -0.00040 0.00135 -0.04348
I16 0.00753 0.00244 -0.12305

strain yy +1%
stress 0.2525 0.4773 0.5154 -0.0004 0.0016 0.0253
ε∞ 6.567098 6.473295 5.562296 -0.001521 -0.005514 -0.037217
Au1 0.00050 -0.00004 -0.00036
Au2 0.00345 -0.00335 0.00009
Au3 0.00624 0.01141 0.00249
Au4 0.00173 0.01035 -0.00389
Au5 0.00127 -0.00382 -0.00124
Au6 -0.00094 0.00135 0.00028
Au7 0.00121 0.00392 0.00053
Au8 0.00608 0.01808 -0.00503
Au9 -0.00447 -0.00017 -0.00035
Au10 -0.00318 0.00390 -0.00072
Au11 -0.00234 -0.00470 -0.00055
Au12 0.00449 0.00536 -0.00010
Au13 0.00396 -0.00001 -0.00039
Au14 0.00176 -0.00083 0.00129
Au15 -0.00495 -0.01500 -0.00610
Au16 -0.00202 -0.00011 0.00205
Au17 -0.00050 0.00386 0.00115
Au18 -0.00147 -0.00094 -0.00144
Au19 -0.00331 -0.01366 -0.00304
Au20 -0.00643 -0.01502 0.00258
Cl1 -0.00034 0.00021 -0.04680
Cl2 0.00117 -0.00145 -0.12179
Cl3 -0.00094 -0.00037 0.04789
Cl4 -0.00076 0.00323 -0.12200
I1 -0.00029 -0.00708 -0.11629
I2 0.00249 0.00361 0.11841
I3 0.00665 -0.00527 0.03810
I4 -0.00157 0.00064 -0.04569
I5 0.00049 -0.00165 -0.11842
I6 0.00112 0.00401 0.12322
I7 -0.00406 0.00623 0.03940
I8 0.00218 -0.00697 -0.04335
I9 -0.00208 0.00513 -0.12367
I10 0.00012 0.00161 0.12395
I11 0.00001 -0.00104 0.04470
I12 -0.00445 0.00667 -0.03901
I13 -0.00220 -0.00541 0.12745
I14 0.00304 -0.00020 -0.04075
I15 -0.00081 -0.00428 0.12498
I16 -0.00084 0.00183 0.04244

strain yy -1%
stress -0.2694 -0.5266 -0.5485 0.0018 0.0002 -0.0330
ε∞ 6.721229 6.814167 5.708583 -0.002481 -0.005554 0.053123
Au1 0.00012 -0.00030 0.00023
Au2 -0.00381 0.00360 0.00066
Au3 -0.00720 -0.01464 -0.00356
Au4 -0.00204 -0.01147 0.00418
Au5 -0.00194 0.00380 0.00210
Au6 0.00067 -0.00068 0.00037
Au7 -0.00140 -0.00540 -0.00187
Au8 -0.00771 -0.02082 0.00716
Au9 0.00534 0.00074 0.00162
Au10 0.00375 -0.00422 0.00029
Au11 0.00306 0.00514 -0.00014
Au12 -0.00492 -0.00597 -0.00071
Au13 -0.00433 0.00065 -0.00107
Au14 -0.00245 0.00110 -0.00021
Au15 0.00694 0.01837 0.00586
Au16 0.00223 0.00181 -0.00315
Au17 0.00160 -0.00462 -0.00027
Au18 0.00096 0.00069 0.00142
Au19 0.00326 0.01483 0.00456
Au20 0.00783 0.01807 -0.00178
Cl1 -0.00027 -0.00106 0.04628
Cl2 -0.00202 0.00000 0.12440
Cl3 0.00127 0.00095 -0.04737
Cl4 -0.00005 -0.00371 0.12371
I1 0.00103 0.00779 0.12203
I2 -0.00328 -0.00332 -0.12288
I3 -0.00794 0.00587 -0.03888
I4 0.00233 -0.00092 0.04701
I5 -0.00064 0.00212 0.12234
I6 -0.00059 -0.00369 -0.12627
I7 0.00421 -0.00695 -0.04077
I8 -0.00317 0.00725 0.04380
I9 0.00206 -0.00571 0.12806
I10 -0.00019 -0.00191 -0.12853
I11 0.00092 0.00105 -0.04592
I12 0.00442 -0.00655 0.03908
I13 0.00293 0.00550 -0.13078
I14 -0.00344 0.00081 0.04089
I15 0.00133 0.00515 -0.12854
I16 0.00112 -0.00333 -0.04335

strain zz +1%
stress 0.5083 0.5104 1.1970 0.0006 0.0009 0.0013
ε∞ 6.627434 6.622828 5.647886 -0.002337 -0.005515 0.006054
Au1 0.00100 -0.00146 -0.00030
Au2 -0.01574 0.00468 -0.02419
Au3 -0.00042 -0.00515 0.00225
Au4 -0.00378 -0.01290 -0.01792
Au5 -0.00233 -0.00278 0.00276
Au6 -0.00157 0.00187 0.00119
Au7 -0.00096 -0.00303 0.00053
Au8 -0.00532 -0.01437 -0.01879
Au9 0.01737 -0.00496 -0.02569
Au10 0.01485 -0.00373 0.02020
Au11 -0.00009 -0.00041 -0.00071
Au12 0.00311 0.00186 -0.00422
Au13 -0.01445 0.00602 0.02061
Au14 -0.00248 -0.00111 -0.00372
Au15 0.00483 0.01405 -0.02041
Au16 -0.00168 0.00425 0.00083
Au17 0.00340 0.00135 -0.00380
Au18 0.00018 -0.00068 0.00133
Au19 0.00352 0.01208 -0.01607
Au20 0.00092 0.00242 0.00564
Cl1 -0.00098 0.00017 -0.17806
Cl2 -0.00057 -0.00263 -0.17430
Cl3 0.00064 0.00113 0.17928
Cl4 -0.00009 0.00576 -0.17700
I1 -0.00327 0.00856 -0.20363
I2 0.00254 0.00450 0.20609
I3 -0.00592 0.00453 0.21046
I4 0.01199 -0.00373 -0.19995
I5 0.00666 -0.00097 -0.20471
I6 -0.00365 0.00651 0.20734
I7 0.00692 -0.00509 0.20488
I8 -0.00906 0.00058 -0.20302
I9 -0.00433 -0.00780 -0.20320
I10 0.00478 0.00299 0.20097
I11 -0.00804 -0.00477 0.20716
I12 0.00286 0.00149 -0.20300
I13 -0.00150 -0.00767 0.20283
I14 -0.00519 0.00387 -0.20071
I15 -0.00055 -0.00615 0.20486
I16 0.00642 0.00070 0.20422

strain zz -1%
stress -0.5516 -0.5542 -1.2877 0.0006 0.0009 -0.0007
ε∞ 6.661629 6.656776 5.621513 -0.001595 -0.005446 0.006216
Au1 -0.00038 0.00144 0.00013
Au2 0.01744 -0.00524 0.02792
Au3 0.00036 0.00470 -0.00320
Au4 0.00425 0.01435 0.02083
Au5 0.00205 0.00275 -0.00249
Au6 0.00116 -0.00130 -0.00081
Au7 0.00122 0.00263 -0.00171
Au8 0.00542 0.01600 0.02342
Au9 -0.01886 0.00582 0.03010
Au10 -0.01623 0.00415 -0.02328
Au11 0.00037 -0.00021 0.00008
Au12 -0.00332 -0.00158 0.00386
Au13 0.01618 -0.00612 -0.02474
Au14 0.00220 0.00164 0.00521
Au15 -0.00420 -0.01446 0.02262
Au16 0.00188 -0.00338 -0.00178
Au17 -0.00259 -0.00199 0.00507
Au18 -0.00092 0.00048 -0.00154
Au19 -0.00466 -0.01379 0.02005
Au20 -0.00067 -0.00228 -0.00520
Cl1 0.00027 -0.00098 0.18772
Cl2 -0.00020 0.00159 0.18300
Cl3 -0.00037 -0.00074 -0.18880
Cl4 -0.00066 -0.00675 0.18504
I1 0.00427 -0.00981 0.22122
I2 -0.00327 -0.00412 -0.22366
I3 0.00546 -0.00446 -0.22684
I4 -0.01271 0.00401 0.21493
I5 -0.00745 0.00140 0.22019
I6 0.00463 -0.00667 -0.22208
I7 -0.00817 0.00520 -0.22062
I8 0.00927 -0.00076 0.21757
I9 0.00462 0.00874 0.21890
I10 -0.00537 -0.00360 -0.21567
I11 0.01041 0.00494 -0.22280
I12 -0.00356 -0.00125 0.21787
I13 0.00219 0.00804 -0.21649
I14 0.00564 -0.00380 0.21517
I15 0.00103 0.00739 -0.21964
I16 -0.00672 -0.00199 -0.21954

strain yz +2%
stress -0.0024 -0.0194 -0.0548 0.5854 0.0039 -0.0086
ε∞ 6.645173 6.641141 5.634990 0.002808 -0.006192 0.005550
Au1 0.00219 -0.00017 -0.00164
Au2 0.00744 -0.00230 0.01319
Au3 0.00340 0.01047 -0.01338
Au4 -0.00363 -0.01782 -0.02768
Au5 0.00529 -0.00317 -0.00557
Au6 0.00367 0.00011 0.00314
Au7 0.00180 0.00801 -0.00751
Au8 -0.00929 -0.02426 -0.03512
Au9 0.00944 -0.00224 -0.01307
Au10 -0.00568 0.00127 -0.01022
Au11 -0.00004 -0.00124 0.00223
Au12 0.00290 0.00130 0.00003
Au13 -0.00957 0.00238 0.01221
Au14 -0.00144 0.00221 -0.00084
Au15 -0.00754 -0.02382 0.03619
Au16 -0.00024 0.00959 0.00720
Au17 -0.00323 0.00172 0.00395
Au18 -0.00185 -0.00114 -0.00121
Au19 -0.00530 -0.01896 0.03206
Au20 0.00251 0.00722 0.00971
Cl1 0.03618 -0.02080 0.00230
Cl2 -0.04059 -0.13358 0.00963
Cl3 -0.03747 0.02256 0.00202
Cl4 -0.04112 -0.13367 0.02664
I1 -0.04500 -0.14467 0.03201
I2 0.04863 0.14266 -0.01028
I3 -0.05049 0.01518 0.00555
I4 0.05066 -0.02307 -0.00653
I5 -0.05177 -0.14963 0.01468
I6 0.04843 0.15039 -0.01213
I7 -0.06136 0.01226 -0.00558
I8 0.05190 -0.02107 -0.00449
I9 -0.05587 -0.15731 0.00317
I10 0.05190 0.16007 -0.01610
I11 -0.05198 0.02133 -0.00952
I12 0.04897 -0.01634 0.00475
I13 0.05746 0.16574 -0.02565
I14 0.05021 -0.01669 0.00932
I15 0.05023 0.15696 -0.02355
I16 -0.04977 0.02053 0.00007

strain yz -2%
stress -0.0019 -0.0149 -0.0547 -0.5841 -0.0025 -0.0106
ε∞ 6.645546 6.639266 5.636539 -0.006569 -0.004763 0.005421
Au1 -0.00177 0.00008 0.00173
Au2 -0.00793 0.00277 -0.01246
Au3 -0.00286 -0.00986 0.01128
Au4 0.00385 0.01873 0.03070
Au5 -0.00633 0.00300 0.00695
Au6 -0.00367 0.00045 -0.00221
Au7 -0.00118 -0.00753 0.00565
Au8 0.00972 0.02601 0.04057
Au9 -0.00882 0.00211 0.01452
Au10 0.00655 -0.00180 0.00989
Au11 0.00033 0.00071 -0.00293
Au12 -0.00347 -0.00176 -0.00114
Au13 0.00952 -0.00147 -0.01406
Au14 0.00079 -0.00166 0.00163
Au15 0.00787 0.02335 -0.03332
Au16 0.00015 -0.00993 -0.00930
Au17 0.00455 -0.00224 -0.00358
Au18 0.00108 0.00077 0.00103
Au19 0.00436 0.01776 -0.02794
Au20 -0.00260 -0.00719 -0.00907
Cl1 -0.03680 0.01976 -0.00197
Cl2 0.03928 0.13249 0.02118
Cl3 0.03820 -0.02177 -0.00275
Cl4 0.04063 0.13198 0.00352
I1 0.04695 0.14517 0.00346
I2 -0.04994 -0.14353 -0.02447
I3 0.04871 -0.01614 -0.00639
I4 -0.05050 0.02250 0.00853
I5 0.05074 0.15108 0.01952
I6 -0.04766 -0.15214 -0.02191
I7 0.06206 -0.01239 0.00458
I8 -0.05361 0.02119 0.00531
I9 0.05568 0.15641 0.03185
I10 -0.05255 -0.16059 -0.01937
I11 0.05293 -0.01956 0.00760
I12 -0.04808 0.01685 -0.00490
I13 -0.05616 -0.16365 -0.00925
I14 -0.05003 0.01743 -0.00908
I15 -0.04950 -0.15449 -0.01147
I16 0.04952 -0.02291 -0.00193

strain xz +2%
stress -0.0166 -0.0010 -0.0546 0.0028 0.5810 0.0098
ε∞ 6.644740 6.639724 5.635993 -0.002652 0.000632 0.007063
Au1 0.00070 0.00126 0.00032
Au2 -0.02692 0.00949 -0.04046
Au3 -0.00265 0.00170 -0.00237
Au4 -0.00196 -0.00586 -0.00945
Au5 0.00014 0.00114 -0.00045
Au6 -0.00260 0.00224 -0.00225
Au7 0.00000 0.00349 -0.00364
Au8 -0.00178 -0.00856 -0.01092
Au9 -0.02866 0.00766 0.04506
Au10 0.02328 -0.00791 0.03346
Au11 0.00146 -0.00039 0.00049
Au12 0.00036 0.00482 0.00356
Au13 0.02494 -0.00757 -0.03926
Au14 -0.00629 0.00006 -0.00678
Au15 -0.00144 -0.00566 0.00991
Au16 -0.00243 -0.00004 -0.00227
Au17 -0.00543 0.00112 0.00801
Au18 0.00168 -0.00081 0.00427
Au19 -0.00241 -0.00711 0.01152
Au20 0.00082 0.00264 0.00377
Cl1 -0.12192 0.03666 0.01628
Cl2 -0.02406 -0.04161 0.00019
Cl3 0.12668 -0.03833 -0.01422
Cl4 -0.02444 -0.04290 -0.00068
I1 -0.02172 -0.04601 -0.00684
I2 0.00757 0.04914 0.00461
I3 0.14711 -0.04761 -0.02682
I4 -0.15785 0.05302 0.03589
I5 -0.02215 -0.04826 0.01428
I6 0.02530 0.04819 -0.00857
I7 0.17197 -0.06005 -0.00980
I8 -0.15836 0.05086 0.00648
I9 -0.01024 -0.05589 -0.00655
I10 0.02811 0.05191 0.00567
I11 0.16411 -0.05322 -0.03025
I12 -0.14485 0.04668 0.02064
I13 0.02151 0.05673 -0.00089
I14 -0.14879 0.05208 0.00568
I15 0.01926 0.05000 -0.00130
I16 0.15195 -0.05309 -0.00632

strain xz -2%
stress -0.0165 -0.0039 -0.0546 -0.0015 -0.5790 0.0102
ε∞ 6.644603 6.640425 5.635563 -0.001240 -0.011721 0.006583
Au1 -0.00011 -0.00121 -0.00036
Au2 0.02869 -0.01062 0.04448
Au3 0.00245 -0.00244 0.00173
Au4 0.00180 0.00558 0.01011
Au5 -0.00056 -0.00091 0.00057
Au6 0.00277 -0.00199 0.00305
Au7 0.00015 -0.00363 0.00223
Au8 0.00104 0.00830 0.01320
Au9 0.02733 -0.00674 -0.04072
Au10 -0.02444 0.00876 -0.03701
Au11 -0.00116 -0.00010 -0.00134
Au12 -0.00058 -0.00521 -0.00474
Au13 -0.02346 0.00729 0.03491
Au14 0.00634 0.00044 0.00839
Au15 0.00289 0.00722 -0.01008
Au16 0.00252 0.00110 0.00173
Au17 0.00560 -0.00159 -0.00620
Au18 -0.00247 0.00076 -0.00447
Au19 0.00190 0.00697 -0.00957
Au20 -0.00024 -0.00231 -0.00284
Cl1 0.12178 -0.03749 0.01412
Cl2 0.02328 0.03952 0.00016
Cl3 -0.12699 0.03836 -0.01673
Cl4 0.02389 0.04315 0.00032
I1 0.02366 0.04678 0.01054
I2 -0.00820 -0.04902 -0.00524
I3 -0.14593 0.04806 -0.00716
I4 0.15879 -0.05249 -0.00037
I5 0.02108 0.04831 -0.01242
I6 -0.02396 -0.04774 0.00748
I7 -0.17251 0.05934 -0.02781
I8 0.15910 -0.05030 0.02859
I9 0.00978 0.05552 0.00704
I10 -0.02884 -0.05234 -0.00840
I11 -0.16535 0.05401 -0.00587
I12 0.14400 -0.04745 0.01217
I13 -0.02097 -0.05670 0.00040
I14 0.14690 -0.05205 0.02716
I15 -0.01896 -0.04917 0.00075
I16 -0.15099 0.05204 -0.02783

strain xy +2%
stress -0.0717 0.0462 -0.0063 0.0016 0.0007 0.2075
ε∞ 6.736825 6.550713 5.633910 -0.002175 -0.005453 -0.035811
Au1 -0.00496 0.00072 0.00120
Au2 -0.02061 0.00398 0.00337
Au3 0.00022 0.01067 0.00218
Au4 0.00323 0.00164 -0.00338
Au5 -0.00084 0.00237 0.00448
Au6 0.00316 -0.00069 0.00297
Au7 0.00205 0.00168 0.00234
Au8 0.00366 0.01052 -0.00416
Au9 0.01898 -0.00574 0.00534
Au10 0.01600 -0.00298 -0.00163
Au11 -0.00002 -0.00422 -0.00044
Au12 0.00224 0.00713 0.00373
Au13 -0.01538 0.00438 -0.00684
Au14 -0.00708 0.00297 0.00074
Au15 -0.00279 -0.00820 -0.00364
Au16 -0.00292 -0.00136 0.00024
Au17 0.00367 -0.00280 -0.00159
Au18 0.00696 -0.00131 -0.00280
Au19 -0.00514 -0.00520 -0.00340
Au20 0.00024 -0.01229 0.00290
Cl1 0.00042 0.00016 0.05273
Cl2 0.00371 0.00243 -0.05376
Cl3 0.00101 -0.00159 -0.05375
Cl4 -0.00457 -0.00046 -0.05507
I1 -0.00626 0.00127 -0.05614
I2 -0.00218 0.00564 0.06107
I3 -0.00098 0.01145 -0.06077
I4 -0.00753 -0.00281 0.06409
I5 -0.00248 0.00049 -0.06232
I6 0.00367 0.00235 0.05875
I7 0.00591 -0.00626 -0.07175
I8 -0.00545 0.00489 0.06242
I9 0.00811 -0.00541 -0.06732
I10 0.00000 -0.00091 0.05936
I11 0.00132 -0.00250 -0.06474
I12 0.00577 -0.00627 0.05997
I13 0.00007 -0.00510 0.06539
I14 0.00710 0.00345 0.06313
I15 -0.00039 -0.00156 0.05998
I16 -0.00791 -0.00050 -0.06291

strain xy -2%
stress 0.0485 -0.0695 -0.0104 -0.0004 0.0010 -0.2069
ε∞ 6.554695 6.730321 5.636060 -0.001909 -0.005628 0.048161
Au1 0.00526 -0.00072 -0.00123
Au2 0.01877 -0.00366 -0.00265
Au3 -0.00055 -0.01238 -0.00303
Au4 -0.00314 -0.00204 0.00382
Au5 0.00034 -0.00278 -0.00344
Au6 -0.00336 0.00132 -0.00217
Au7 -0.00185 -0.00268 -0.00374
Au8 -0.00445 -0.01186 0.00622
Au9 -0.01679 0.00567 -0.00409
Au10 -0.01431 0.00261 0.00124
Au11 0.00063 0.00401 -0.00042
Au12 -0.00252 -0.00743 -0.00479
Au13 0.01399 -0.00361 0.00526
Au14 0.00595 -0.00228 0.00025
Au15 0.00412 0.01030 0.00327
Au16 0.00280 0.00279 -0.00106
Au17 -0.00247 0.00229 0.00229
Au18 -0.00705 0.00102 0.00269
Au19 0.00444 0.00579 0.00508
Au20 0.00048 0.01366 -0.00204
Cl1 -0.00093 -0.00098 -0.05280
Cl2 -0.00487 -0.00412 0.05384
Cl3 -0.00065 0.00209 0.05375
Cl4 0.00424 0.00035 0.05446
I1 0.00747 -0.00032 0.06008
I2 0.00170 -0.00510 -0.06355
I3 0.00004 -0.01070 0.05901
I4 0.00867 0.00239 -0.06176
I5 0.00233 -0.00025 0.06423
I6 -0.00319 -0.00210 -0.05972
I7 -0.00601 0.00535 0.06905
I8 0.00444 -0.00446 -0.06089
I9 -0.00887 0.00461 0.06943
I10 0.00000 0.00040 -0.06168
I11 -0.00116 0.00263 0.06248
I12 -0.00580 0.00624 -0.05900
I13 0.00050 0.00507 -0.06637
I14 -0.00784 -0.00274 -0.06212
I15 0.00079 0.00247 -0.06106
I16 0.00885 -0.00085 0.06115
```

For the strain xx, ε∞ xx has the slope (6.476603 − 6.821125)/0.02 = -17.2261. The slope of the inverse is −ε∞⁻¹ (slope) ε∞⁻¹. Here and for the indices, ε∞ is the unstrained one of the permittivity's run, from a mesh of 3×3×2, whose xx, yy, zz, yz, xz and xy are 6.6617, 6.6559, 5.6362, -0.0019, -0.0060, 0.0064. With the light's pairs xx, yy, zz, yz, xz and xy as rows and the strains as columns, and averaged over the symmetry, p with the atoms held is:

```
 0.388   0.173   0.039   0.000   0.000  -0.103
 0.175   0.385   0.038  -0.001   0.000   0.101
 0.224   0.230  -0.042   0.001   0.000   0.002
 0.000  -0.001   0.001  -0.006   0.001   0.000
-0.001   0.000   0.000   0.001  -0.008   0.000
-0.103   0.101   0.000   0.000   0.000   0.047
```

The strain's forces shift the atoms by the inverse of the force constants times those forces, and the Raman tensors turn the shifts into a further change of ε∞, 4π/V times their product. That adds:

```
 0.062   0.069   0.173   0.001   0.000   0.001
 0.071   0.066   0.177  -0.001   0.001  -0.001
 0.205   0.202   0.479  -0.002   0.001  -0.001
 0.004   0.004   0.002   0.059   0.000   0.000
 0.000   0.002   0.001   0.001   0.058  -0.001
 0.001   0.000   0.000   0.000  -0.001  -0.001
```

So the whole tensor is:

```
 0.450   0.243   0.211   0.001  -0.001  -0.101
 0.245   0.450   0.215  -0.003   0.001   0.100
 0.429   0.432   0.438  -0.001   0.001   0.001
 0.004   0.003   0.003   0.053   0.001   0.001
-0.001   0.002   0.001   0.002   0.050  -0.001
-0.101   0.101   0.000   0.000  -0.001   0.046
```

The strain xx was repeated from a mesh of 4×4×3, which returned these values of ε∞ for its two senses:

```
6.493914 6.579575 5.565795 -0.002011 -0.005323 0.050160
6.841246 6.734930 5.708717 -0.001818 -0.006136 -0.041427
```

Its largest entry is p₁₁ = 0.450. The tests of the frequencies move the ions' part by up to 0.0003, and the Raman tensors' error by up to 0.0019. That repeat moves its column by up to 0.0032. In quadrature, and rounded up, that is ±0.004. The cutoff and the size of the strains weren't tested.

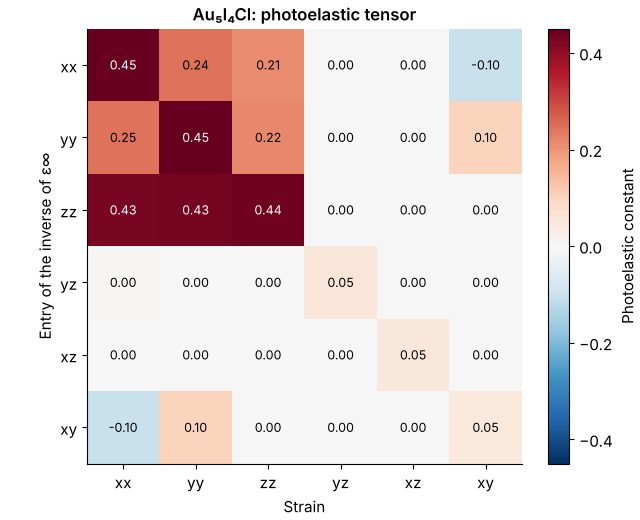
The photoelastic constants of ordering F1-219 (P1), with the atoms free: the change of each entry of the inverse of ε∞ for each strain.

The same stresses and forces give the elastic constants in GPa, with the atoms free:

```
28.0  13.5  12.2   0.1  -0.1   0.5
13.5  27.9  12.5  -0.1   0.2  -0.5
12.2  12.5  22.3   0.1   0.1   0.1
 0.1  -0.1   0.1   8.6   0.2   0.0
-0.1   0.2   0.1   0.2   8.0  -0.1
 0.5  -0.5   0.1   0.0  -0.1   7.5
```

Their inverse gives the strains for a pressure of 1 GPa as -1.6317, -1.5739, -2.7083, 0.0425, 0.0593, 0.0498%. Through p, ε∞ then changes by 0.75177, 0.74709 and 0.81488 along x, y and z, and over 2n that is 0.14563, 0.14479 and 0.17162 in the index for each GPa.

Sound bends light in proportion to n⁶p²/ρv³. The density ρ is 8259 kg/m³, and the speed v of a compression along each axis, taken as √(C/ρ) with that axis's own constant, is 1843, 1840 and 1644 m/s. With the light's polarisation as rows and the sound's direction as columns, the figures in 10⁻¹⁵ s³/kg are:

```
1159.49   339.13   359.44
 342.72  1161.74   372.36
 637.02   651.03   933.79
```

That leaves out the coupling to shear waves along an axis of low symmetry.

The error bars are numerical, and rounded up. They leave out the functional's own error, which is usually the larger, and all effects of temperature.

These are this log's own runs. The modes and the unstrained crystal's tensors are from those of the earlier logs, whose wall times name their builds.

```
Our DFT code, r²SCAN+rVV10, the stress and forces of a strained cell: 40 atoms (P1 at rest), 4×4×3 k-points, 500 eV, 67 s (median of 12 runs) on one NVIDIA H100 GPU
Our DFT code, r²SCAN, ε∞ of a strained cell: 40 atoms (P1 at rest), 3×3×2 k-points, 500 eV, 17.9 min (median of 12 runs) on one NVIDIA H100 GPU; the unmoved cell's ε∞ took 14 s, but in a newer build
Our DFT code, r²SCAN, ε∞ of a strained cell, from a finer mesh: 40 atoms (P1 at rest), 4×4×3 k-points, 500 eV, 54.2 min (median of 2 runs) on one NVIDIA H100 GPU
```
